# Inelastic neutron scattering: Zn3Ga8Co, polymorph S515

Zn3Ga8Co is treated as an alloy, with no charges.

The phonons here are calculated in the learned interatomic potential that was used for the structure search.

A neutron that creates a phonon loses that phonon's energy, so the scattering at each momentum transfer Q maps the spectrum. For one mode of angular frequency ω and eigenvector e, the strength is |Σ b·exp(−Q·U·Q/2)·(Q·e)/√m|²·(n + 1)·ħ/(2ω). Σ runs over the primitive cell's N atoms, b is the natural element's coherent scattering length in pymatgen's table, U the atom's mean square displacement, m its mass and n the mode's occupation. The dynamical matrix is taken at Q with the atoms' positions in its phases, so e already holds the phase factor through which the atoms interfere. S(Q, E) is the sum of the strengths in an energy bin, averaged over the directions of Q, and divided by N and by the bin's width. Modes under 0.1 THz are left out.

## Polymorph S515

The phonons are the learned potential's, from a supercell of 360 atoms. In each of 40 shells of Q, 0.25 1/Å thick, 100 vectors were drawn at random. The table gives S(Q, E) in thousandths of fm² per meV and atom, averaged over ranges of Q in 1/Å. Empty rows are skipped. Below the optical modes the scattering comes from few of the vectors, and is the least sure. Warming fills the low modes, but its thermal factor also weakens every one-phonon line, so the warm spectrum can lie under the cold one at high energies.

| Energy (meV) | 20 K, Q 0 to 2 | 20 K, Q 2 to 4 | 20 K, Q 4 to 6 | 20 K, Q 6 to 8 | 20 K, Q 8 to 10 | 300 K, Q 2 to 10 |
| --- | --- | --- | --- | --- | --- | --- |
| 0.0 to 0.9 | 0.0 | 1.8 | 26.7 | 0.8 | 4.2 | 80.7 |
| 0.9 to 1.8 | 0.1 | 20.9 | 40.6 | 53.0 | 84.4 | 294.2 |
| 1.8 to 2.7 | 0.2 | 16.1 | 40.1 | 81.0 | 73.0 | 251.8 |
| 2.7 to 3.6 | 1.0 | 41.0 | 92.8 | 200.2 | 255.0 | 510.9 |
| 3.6 to 4.5 | 1.3 | 58.0 | 139.2 | 291.1 | 380.1 | 624.2 |
| 4.5 to 5.4 | 0.8 | 40.9 | 95.0 | 169.2 | 230.0 | 339.1 |
| 5.4 to 6.3 | 1.5 | 65.1 | 152.4 | 331.4 | 428.3 | 588.8 |
| 6.3 to 7.2 | 1.4 | 48.2 | 124.8 | 247.9 | 321.1 | 419.5 |
| 7.2 to 8.1 | 1.2 | 47.3 | 139.0 | 227.7 | 329.3 | 386.0 |
| 8.1 to 9.0 | 2.1 | 59.1 | 161.2 | 278.4 | 415.3 | 415.3 |
| 9.0 to 9.9 | 3.2 | 108.5 | 283.7 | 487.1 | 721.9 | 678.7 |
| 9.9 to 10.8 | 2.7 | 68.3 | 169.2 | 298.0 | 445.9 | 381.2 |
| 10.8 to 11.7 | 3.5 | 67.4 | 181.9 | 295.4 | 464.3 | 374.5 |
| 11.7 to 12.7 | 1.9 | 27.5 | 62.2 | 124.1 | 182.5 | 137.9 |
| 12.7 to 13.6 | 3.9 | 42.9 | 106.5 | 207.2 | 293.9 | 211.9 |
| 13.6 to 14.5 | 5.3 | 46.2 | 124.7 | 229.9 | 357.8 | 237.0 |
| 14.5 to 15.4 | 4.8 | 41.7 | 109.5 | 190.1 | 271.5 | 192.0 |
| 15.4 to 16.3 | 4.4 | 35.4 | 87.2 | 139.9 | 235.2 | 150.7 |
| 16.3 to 17.2 | 5.9 | 38.4 | 100.9 | 173.3 | 293.5 | 178.0 |
| 17.2 to 18.1 | 6.4 | 39.3 | 101.1 | 190.0 | 304.4 | 175.8 |
| 18.1 to 19.0 | 5.5 | 30.9 | 80.1 | 147.9 | 233.0 | 130.2 |
| 19.0 to 19.9 | 5.0 | 23.9 | 61.2 | 109.6 | 172.2 | 94.8 |
| 19.9 to 20.8 | 8.7 | 31.0 | 77.0 | 143.5 | 226.4 | 117.0 |
| 20.8 to 21.7 | 7.7 | 28.4 | 81.2 | 156.6 | 241.1 | 123.0 |
| 21.7 to 22.6 | 3.9 | 14.8 | 38.3 | 67.8 | 118.4 | 57.3 |
| 22.6 to 23.5 | 4.6 | 19.5 | 49.3 | 99.2 | 142.9 | 76.6 |
| 23.5 to 24.4 | 4.6 | 17.4 | 48.0 | 89.8 | 139.9 | 70.2 |
| 24.4 to 25.3 | 2.9 | 8.8 | 22.7 | 39.0 | 70.9 | 31.3 |
| 25.3 to 26.2 | 6.3 | 17.8 | 48.8 | 95.0 | 143.3 | 67.3 |
| 26.2 to 27.1 | 2.5 | 10.0 | 20.8 | 47.4 | 70.0 | 34.4 |
| 27.1 to 28.0 | 0.0 | 0.2 | 0.2 | 0.2 | 0.4 | 0.3 |
| 31.6 to 32.5 | 0.4 | 1.2 | 3.5 | 6.7 | 9.5 | 4.7 |
| 32.5 to 33.4 | 1.3 | 3.0 | 11.8 | 22.0 | 32.5 | 15.2 |
| 33.4 to 34.3 | 2.7 | 6.2 | 20.8 | 40.1 | 63.9 | 28.4 |
| 34.3 to 35.2 | 0.5 | 1.3 | 4.1 | 8.6 | 12.7 | 5.7 |

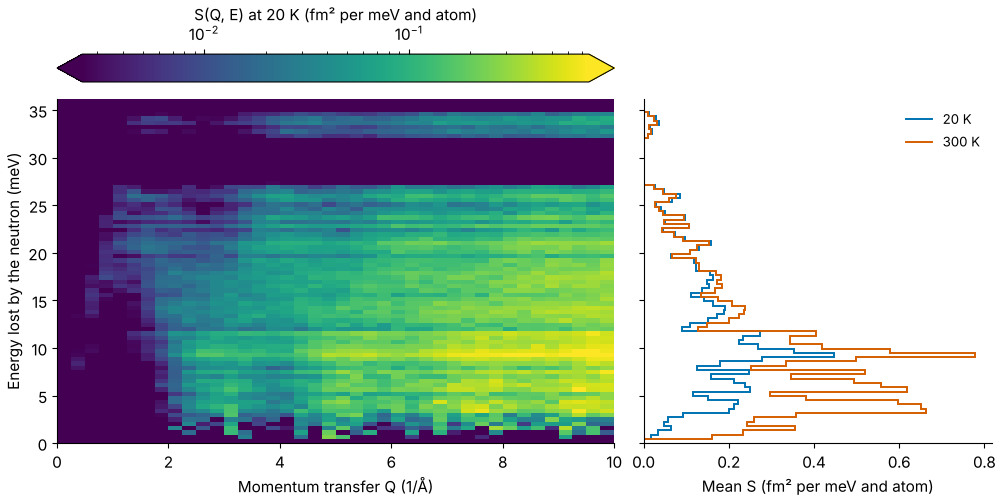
The coherent one-phonon scattering by a powder of S515 at 20 K (left, on a logarithmic scale), and its mean over Q from 2 to 10 1/Å at two temperatures (right). The speckle comes from sampling 100 vectors in each shell of Q.

These are the peaks of the mean spectrum at 20 K. A peak is a bin, 0.45 meV wide, that stands over three combined standard errors above the dip between it and any higher one. The search starts after the first bin that lies wholly above 0.1 THz, and at most the ten highest are listed.

| Energy (meV) | THz | S (fm² per meV and atom) | Standard error of S over ten batches of directions |
| --- | --- | --- | --- |
| 4.3 | 1.04 | 0.2216 | ±0.0102 |
| 5.6 | 1.37 | 0.2495 | ±0.0095 |
| 7.5 | 1.80 | 0.2462 | ±0.0091 |
| 9.3 | 2.24 | 0.4467 | ±0.0080 |
| 11.5 | 2.79 | 0.2721 | ±0.0070 |
| 14.2 | 3.44 | 0.1910 | ±0.0046 |
| 17.4 | 4.21 | 0.1621 | ±0.0035 |
| 21.0 | 5.08 | 0.1571 | ±0.0036 |
| 22.8 | 5.52 | 0.1062 | ±0.0026 |
| 23.7 | 5.74 | 0.0982 | ±0.0045 |

## Limits

As a test, six supercells were drawn from the harmonic phonons' own distribution of displacements, with zero-point motion. This is the rms force that the harmonic constants miss in them, as a share of the whole, at the first of 100, 300 and 600 K where it passes 40%. A large share need not shift an element's mean frequency much.

| T (K) | All atoms of S515 | Co | Zn | Ga |
| --- | --- | --- | --- | --- |
| 600 | 44% | 33% | 50% | 43% |

The bars cover the sampling alone. Incoherent scattering, absorption, scattering by several phonons and the modes' widths are left out, as is which Q and E an instrument can reach. In S515 44% of the rms force at 600 K isn't harmonic, so its values at that temperature and above are rough.
